# The orderings of Cs6KTlZn6Au4Cl24 on framework F4

The nominal charges in Cs6KTlZn6Au4Cl24 are Cs +1, K +1, Tl +1, Zn +2, Au +1 and Cl -1. This lists ways in which its elements can be arranged on one framework, each relaxed, atoms and cell together. These energies come from a learned interatomic potential, not from DFT, and are for static structures at zero pressure.

Framework F4 was taken from state S2614. In its cell of 42 atoms, K, Au and Tl share sites, which gives 30 arrangements. With the shared sites taken as alike it has space group P1, and 1 symmetry operations map the cell on itself. Symmetry leaves 30 distinct ones, and all were relaxed. In 17 the atoms left the framework as they relaxed.

The mean cell, in Å and degrees: a 7.042, b 12.876, c 15.093, α 80.0, β 99.1, γ 102.7
Its other atoms, in fractional coordinates:
Cs 0.454 0.751 0.053
Cs 0.497 0.191 0.064
Cs 0.696 0.141 0.727
Cs 0.809 0.607 0.626
Cs 0.248 0.845 0.393
Cs 0.385 0.372 0.307
Zn 0.843 0.507 0.979
Zn 0.935 0.990 0.000
Zn 0.470 0.822 0.669
Zn 0.268 0.336 0.668
Zn 0.765 0.149 0.327
Zn 0.677 0.686 0.347
Cl 0.990 0.828 0.007
Cl 0.629 0.013 0.958
Cl 0.884 0.346 0.943
Cl 0.550 0.491 0.026
Cl 0.915 0.622 0.858
Cl 0.115 0.101 0.891
Cl 0.529 0.389 0.761
Cl 0.375 0.792 0.812
Cl 0.197 0.160 0.668
Cl 0.016 0.391 0.704
Cl 0.341 0.669 0.616
Cl 0.376 0.964 0.588
Cl 0.804 0.867 0.695
Cl 0.313 0.420 0.524
Cl 0.656 0.197 0.453
Cl 0.741 0.803 0.447
Cl 0.803 0.540 0.400
Cl 0.527 0.036 0.264
Cl 0.364 0.648 0.285
Cl 0.052 0.100 0.388
Cl 0.823 0.305 0.236
Cl 0.847 0.782 0.226
Cl 0.051 0.063 0.134
Cl 0.083 0.523 0.102
The shared sites:
1 0.301 0.522 0.833
2 0.218 0.946 0.832
3 0.927 0.996 0.546
4 0.976 0.324 0.478
5 0.947 0.637 0.175
6 0.016 0.231 0.049

Each line gives the elements on the shared sites in that order, the space group before relaxing if it isn't P1, the number of arrangements that symmetry makes the same as this one, the relaxed volume in Å³/atom, and the energy in meV per atom above the lowest state of Cs6KTlZn6Au4Cl24 that the search found. 

Au Au Au Tl K Au, ×1, 31.62, +30.7, left the framework
Au Au Tl K Au Au, ×1, 31.30, +35.1
Au K Au Au Tl Au, ×1, 30.58, +27.8, left the framework
Au Au Tl Au K Au, ×1, 30.97, +26.1
Tl Au K Au Au Au, ×1, 31.16, +30.9
Au K Au Tl Au Au, ×1, 30.47, +35.3, left the framework
Au Tl Au Au Au K, ×1, 30.57, +31.8, left the framework
Au Au Au K Tl Au, ×1, 31.16, +37.4
Au K Tl Au Au Au, ×1, 31.09, +28.2, left the framework
Au Au K Au Au Tl, ×1, 31.44, +33.6, left the framework
Au Au Au Au Tl K, ×1, 30.57, +29.8, left the framework
Au Tl Au Au K Au, ×1, 30.62, +26.3, left the framework
K Au Au Au Au Tl, ×1, 31.20, +40.4, left the framework
Au Tl Au K Au Au, ×1, 30.65, +36.3, left the framework
Au Au Au Tl Au K, ×1, 31.78, +25.7, left the framework
Au Au Tl Au Au K, ×1, 31.52, +34.5, left the framework
Au Au Au K Au Tl, ×1, 30.76, +41.5, left the framework
Tl Au Au Au K Au, ×1, 31.00, +29.2
Au Au K Au Tl Au, ×1, 30.99, +26.5
K Tl Au Au Au Au, ×1, 30.86, +28.9
Au Au Au Au K Tl, ×1, 30.69, +29.7, left the framework
Tl Au Au K Au Au, ×1, 30.77, +40.2
Au Au K Tl Au Au, ×1, 31.02, +35.6
Tl K Au Au Au Au, ×1, 30.98, +29.0
Au K Au Au Au Tl, ×1, 30.68, +32.4, left the framework
K Au Tl Au Au Au, ×1, 31.38, +31.9
K Au Au Tl Au Au, ×1, 30.79, +39.1
Au Tl K Au Au Au, ×1, 31.24, +27.7, left the framework
Tl Au Au Au Au K, ×1, 30.56, +35.2, left the framework
K Au Au Au Tl Au, ×1, 30.98, +29.5

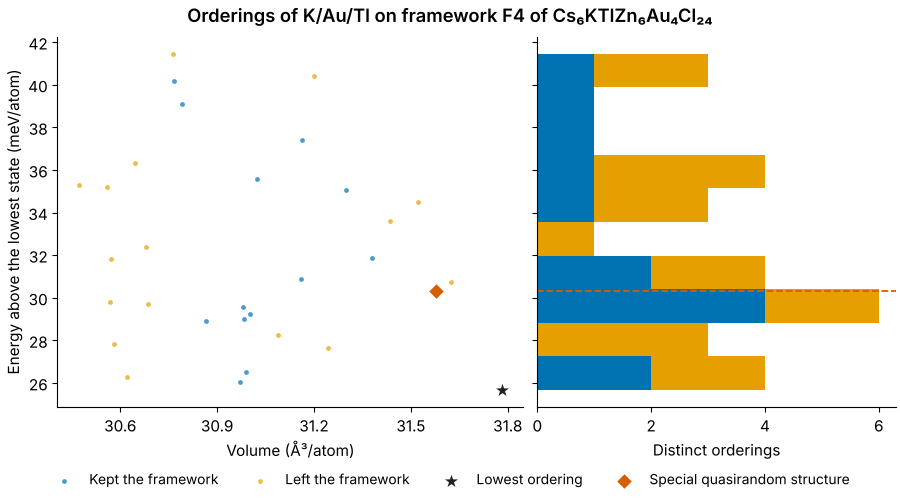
The 30 distinct orderings of K/Au/Tl in the 42-atom cell of framework F4 lie from +25.7 to +41.5 meV/atom once relaxed. The special quasirandom structure lies at +30.3. The mean over all arrangements is +32.2. In 17 the atoms left the framework.
